# The search for the structures of Cs3MgZnNiF9

The nominal charges in Cs3MgZnNiF9 are Cs +1, Mg +2, Zn +2, Ni +2 and F -1. A search relaxed 28397 starts, in cells of up to 60 atoms, and found 2763 distinct states, numbered from the lowest. These energies come from a learned interatomic potential, not from DFT, and are for static structures at zero pressure. They are in meV per atom above the lowest state. A structure is given by its space group, its conventional cell in Å and degrees, and one atom of each site, with its Wyckoff position and fractional coordinates. Wave vectors and meshes refer to the primitive cell that was calculated, which isn't always the one printed. An atom's neighbours are those within 1.2 times the distance of its nearest, with each distance scaled by the two atoms' covalent radii, and any within the sum of those radii.

## The course of the search

Of the states, 772 lie within 5 meV/atom of the lowest, 891 within 10, 1073 within 25, 1486 within 50 and 2199 within 100. After the first search, 3 more lineages each began from starts of their own, and then all were merged. Before the merger the first search ended at 0.0 meV/atom, and the others at 0.0, 0.0 and 0.0. No start reached the lowest state directly: it came from changing or reordering another. Within 50 meV/atom of it, starts reached 1473 states, 989 of them only once and 169 twice. By the Chao1 estimate about 2874 more in that range were missed.

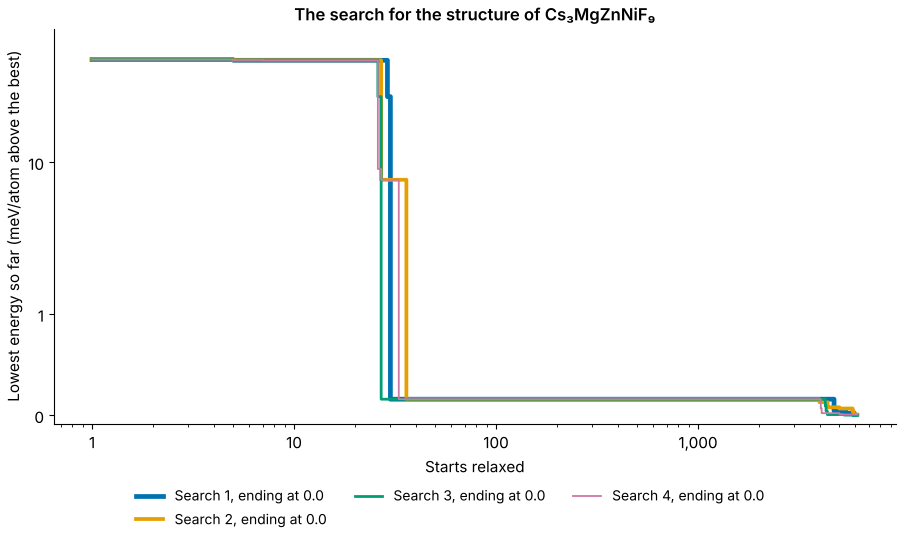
The lowest energy against the number of starts in 4 independent searches, which ended at 0.0, 0.0, 0.0 and 0.0 meV/atom above the lowest state. They were then merged, and 3,960 more starts, not shown, found nothing lower. The energy axis is linear up to 1 meV/atom and logarithmic above.

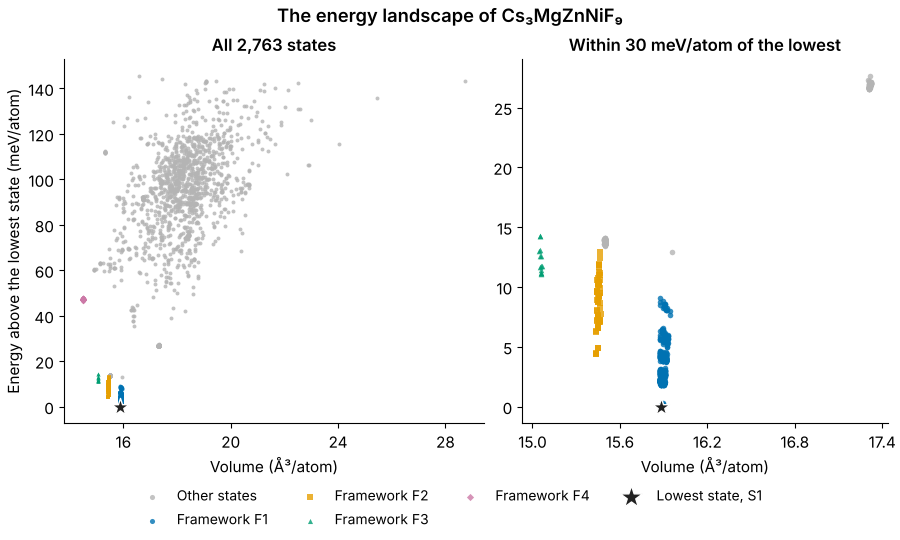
The energy and volume of the 2,763 states that the search relaxed fully, of which 1,180 lie within 30 meV/atom of the lowest. The lowest, S1, has space group P-1 and 15.88 Å³/atom. Only the lower starts were followed to the end, so high states are under-counted. A framework's colour marks any state that loosely matches its geometry, in a cell of any size.

## The low-lying structures

S1, with 60 atoms in the cell that was calculated:
P-1; a 8.184, b 10.570, c 11.896, α 81.5, β 72.2, γ 77.6
Cs 2i 0.852 0.144 0.284
Cs 2i 0.626 0.750 0.874
Cs 2i 0.101 0.645 0.033
Cs 2i 0.876 0.250 0.624
Cs 2i 0.397 0.357 0.466
Cs 2i 0.351 0.144 0.784
Mg 2i 0.476 0.563 0.156
Mg 2i 0.276 0.938 0.090
Zn 2i 0.774 0.940 0.594
Zn 2i 0.026 0.440 0.340
Ni 1f 0.500 0.000 0.500
Ni 2i 0.748 0.501 0.249
Ni 1a 0.000 0.000 0.000
F 1b 0.000 0.000 0.500
F 2i 0.253 0.997 0.247
F 2i 0.125 0.250 0.373
F 2i 0.030 0.899 0.150
F 2i 0.740 0.899 0.438
F 2i 0.387 0.610 0.796
F 2i 0.252 0.503 0.246
F 1e 0.500 0.500 0.000
F 2i 0.376 0.750 0.123
F 2i 0.280 0.399 0.902
F 2i 0.989 0.400 0.186
F 2i 0.632 0.114 0.544
F 2i 0.225 0.600 0.600
F 2i 0.507 0.602 0.310
F 2i 0.864 0.889 0.955
F 1d 0.500 0.000 0.000
F 2i 0.524 0.899 0.652
F 2i 0.241 0.899 0.938
F 2i 0.881 0.614 0.294
F 1g 0.000 0.500 0.500
Cs has 12 F at 3.02–3.24 Å; Mg has 6 F at 2.00–2.03 Å; Zn has 6 F at 2.03–2.08 Å; Ni has 6 F at 2.00 Å.
Volume 15.88 Å³/atom. Energy 0.0 meV/atom.
By those neighbours, the Cs polyhedra share corners and faces with one another and form a three-dimensional network; the Mg polyhedra share corners with one another and form chains; the Zn polyhedra share corners with one another and form chains; no two Ni share an anion. All the bonds between cations and anions together form a three-dimensional network.

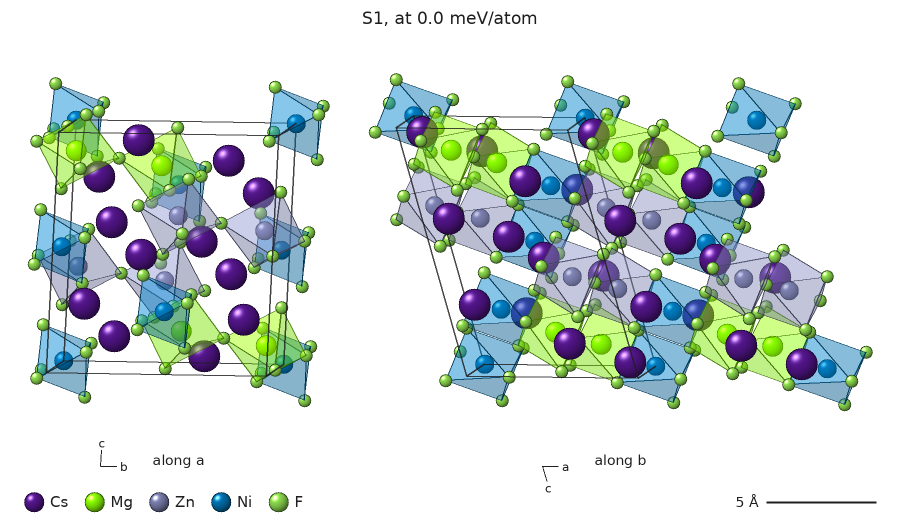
S1, at 0.0 meV/atom, seen along a (left) and along b (right), with its conventional cell outlined. Polyhedra are drawn round Mg, Zn and Ni, and the bonds of Cs are left out.

S2, with 60 atoms in the cell that was calculated:
P-1; a 8.183, b 10.570, c 11.895, α 81.5, β 72.2, γ 77.6
Cs 2i 0.478 0.894 0.659
Cs 2i 0.749 0.502 0.751
Cs 2i 0.772 0.606 0.090
Cs 1d 0.500 0.000 0.000
Cs 2i 0.976 0.894 0.159
Cs 2i 0.274 0.606 0.592
Cs 1b 0.000 0.000 0.500
Mg 2i 0.902 0.687 0.465
Mg 2i 0.349 0.809 0.286
Zn 2i 0.399 0.690 0.969
Zn 2i 0.850 0.813 0.780
Ni 2i 0.124 0.751 0.875
Ni 2i 0.626 0.749 0.375
F 2i 0.624 0.752 0.874
F 2i 0.878 0.749 0.622
F 2i 0.750 0.004 0.748
F 2i 0.656 0.649 0.526
F 2i 0.365 0.650 0.812
F 2i 0.510 0.362 0.669
F 2i 0.595 0.850 0.225
F 2i 0.885 0.852 0.937
F 2i 0.743 0.136 0.080
F 2i 0.628 0.249 0.872
F 1e 0.500 0.500 0.000
F 2i 0.126 0.748 0.375
F 2i 0.149 0.649 0.027
F 2i 0.867 0.648 0.314
F 2i 0.008 0.363 0.170
F 2i 0.101 0.852 0.723
F 2i 0.384 0.849 0.437
F 2i 0.239 0.140 0.580
F 1g 0.000 0.500 0.500
Cs has 12 F at 3.03–3.23 Å; Mg has 6 F at 2.00–2.03 Å; Zn has 6 F at 2.03–2.08 Å; Ni has 6 F at 2.00 Å.
Volume 15.88 Å³/atom. Energy 0.0 meV/atom.
By those neighbours, the Cs polyhedra share corners and faces with one another and form a three-dimensional network; the Mg polyhedra share corners with one another and form isolated groups; the Zn polyhedra share corners with one another and form isolated groups; no two Ni share an anion. All the bonds between cations and anions together form a three-dimensional network.

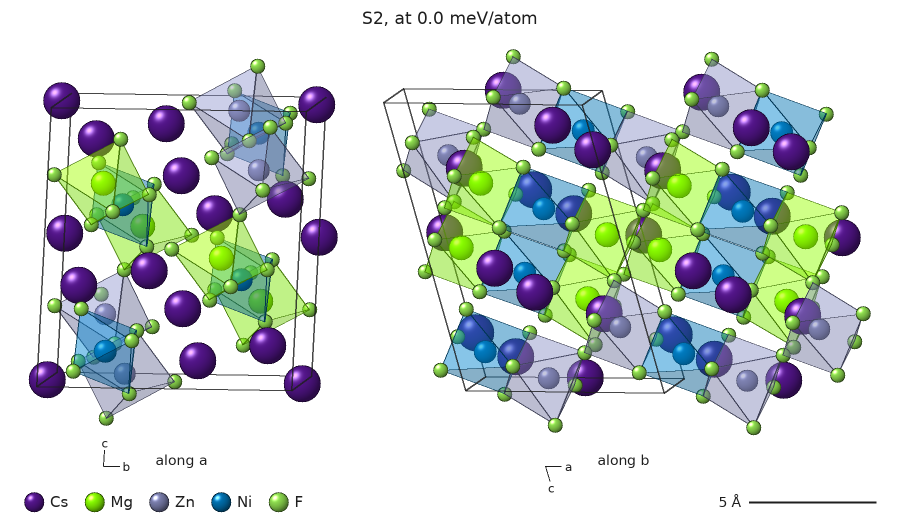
S2, at 0.0 meV/atom, seen along a (left) and along b (right), with its conventional cell outlined. Polyhedra are drawn round Mg, Zn and Ni, and the bonds of Cs are left out.

S3, with 60 atoms in the cell that was calculated:
P-1; a 8.185, b 10.570, c 11.894, α 81.5, β 72.2, γ 77.6
Cs 2i 0.726 0.895 0.409
Cs 1g 0.000 0.500 0.500
Cs 2i 0.022 0.606 0.841
Cs 2i 0.475 0.394 0.659
Cs 2i 0.749 0.998 0.751
Cs 2i 0.772 0.106 0.091
Cs 1e 0.500 0.500 0.000
Mg 2i 0.101 0.812 0.532
Mg 2i 0.852 0.309 0.782
Zn 2i 0.653 0.687 0.715
Zn 2i 0.402 0.190 0.965
Ni 2i 0.374 0.750 0.624
Ni 2i 0.124 0.250 0.874
F 2i 0.878 0.751 0.622
F 2i 0.125 0.752 0.375
F 1b 0.000 0.000 0.500
F 2i 0.905 0.650 0.277
F 2i 0.615 0.649 0.561
F 2i 0.761 0.361 0.421
F 2i 0.850 0.850 0.974
F 2i 0.133 0.851 0.685
F 2i 0.989 0.138 0.830
F 2i 0.627 0.251 0.872
F 2i 0.751 0.496 0.749
F 2i 0.654 0.149 0.527
F 2i 0.364 0.149 0.811
F 2i 0.508 0.863 0.669
F 2i 0.600 0.351 0.225
F 2i 0.883 0.351 0.935
F 2i 0.744 0.636 0.082
F 2i 0.626 0.748 0.875
F 1d 0.500 0.000 0.000
Cs has 12 F at 3.04–3.24 Å; Mg has 6 F at 2.00–2.03 Å; Zn has 6 F at 2.03–2.08 Å; Ni has 6 F at 2.00 Å.
Volume 15.88 Å³/atom. Energy 0.0 meV/atom.
By those neighbours, the Cs polyhedra share corners and faces with one another and form a three-dimensional network; the Mg polyhedra share corners with one another and form isolated groups; the Zn polyhedra share corners with one another and form isolated groups; no two Ni share an anion. All the bonds between cations and anions together form a three-dimensional network.

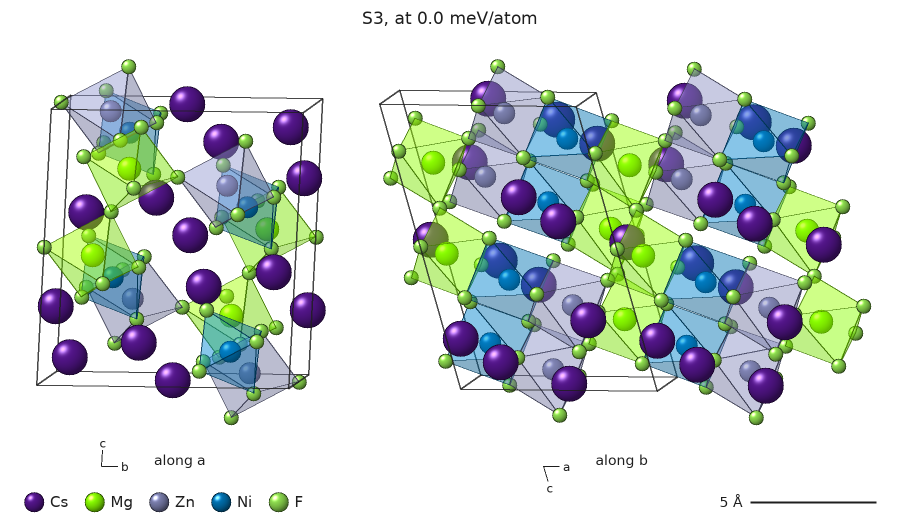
S3, at 0.0 meV/atom, seen along a (left) and along b (right), with its conventional cell outlined. Polyhedra are drawn round Mg, Zn and Ni, and the bonds of Cs are left out.

S4, with 60 atoms in the cell that was calculated:
P-1; a 8.183, b 10.570, c 11.893, α 81.5, β 72.2, γ 77.6
Cs 2i 0.853 0.144 0.784
Cs 2i 0.125 0.752 0.875
Cs 2i 0.601 0.644 0.034
Cs 2i 0.898 0.356 0.467
Cs 2i 0.350 0.144 0.283
Cs 2i 0.625 0.748 0.375
Mg 2i 0.977 0.559 0.157
Mg 2i 0.276 0.940 0.590
Zn 2i 0.775 0.937 0.094
Zn 2i 0.528 0.437 0.341
Ni 1d 0.500 0.000 0.000
Ni 2i 0.250 0.500 0.250
Ni 1b 0.000 0.000 0.500
F 1a 0.000 0.000 0.000
F 2i 0.252 0.001 0.747
F 2i 0.125 0.254 0.875
F 2i 0.031 0.900 0.651
F 2i 0.740 0.899 0.938
F 2i 0.885 0.612 0.796
F 2i 0.753 0.500 0.247
F 1c 0.000 0.500 0.000
F 2i 0.779 0.400 0.902
F 2i 0.490 0.398 0.186
F 2i 0.633 0.113 0.045
F 2i 0.725 0.601 0.599
F 2i 0.008 0.600 0.310
F 2i 0.865 0.888 0.456
F 1f 0.500 0.000 0.500
F 2i 0.625 0.246 0.375
F 2i 0.524 0.898 0.152
F 2i 0.241 0.900 0.439
F 2i 0.383 0.613 0.294
F 1h 0.500 0.500 0.500
Cs has 12 F at 3.03–3.23 Å; Mg has 6 F at 2.00–2.03 Å; Zn has 6 F at 2.03–2.08 Å; Ni has 6 F at 2.00 Å.
Volume 15.88 Å³/atom. Energy 0.0 meV/atom.
By those neighbours, the Cs polyhedra share corners and faces with one another and form a three-dimensional network; the Mg polyhedra share corners with one another and form isolated groups; the Zn polyhedra share corners with one another and form isolated groups; no two Ni share an anion. All the bonds between cations and anions together form a three-dimensional network.

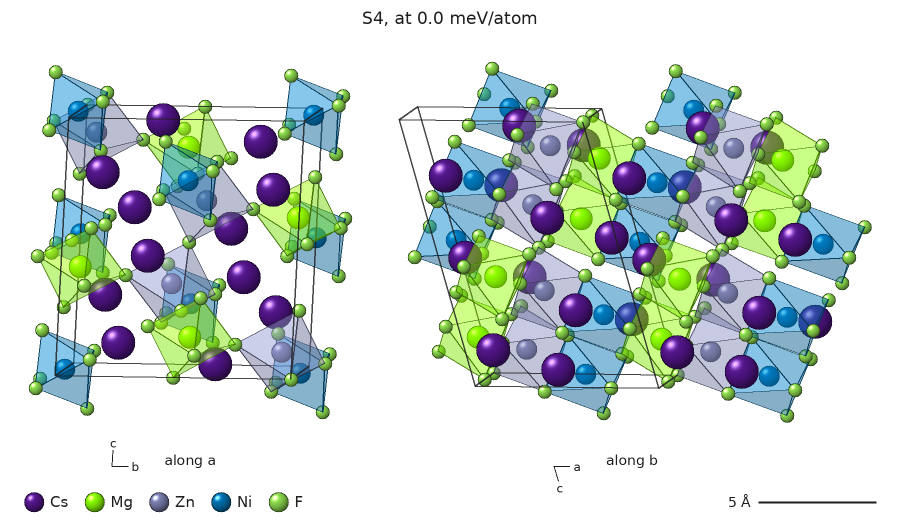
S4, at 0.0 meV/atom, seen along a (left) and along b (right), with its conventional cell outlined. Polyhedra are drawn round Mg, Zn and Ni, and the bonds of Cs are left out.

S5, with 30 atoms in the cell that was calculated:
P21/m; a 8.186, b 6.102, c 10.209, α 90.0, β 110.9, γ 90.0
Cs 2e 0.249 0.750 0.248
Cs 2e 0.674 0.750 0.038
Cs 2e 0.173 0.250 0.538
Mg 2e 0.507 0.250 0.375
Zn 2e 0.003 0.750 0.870
Ni 2e 0.749 0.250 0.251
F 2e 0.253 0.250 0.254
F 2a 0.000 0.500 0.000
F 2e 0.275 0.750 0.951
F 4f 0.559 0.462 0.240
F 4f 0.939 0.035 0.264
F 2d 0.500 0.000 0.500
F 2e 0.771 0.250 0.453
Cs has 12 F at 3.04–3.25 Å; Mg has 6 F at 2.00–2.03 Å; Zn has 6 F at 2.03–2.08 Å; Ni has 6 F at 2.00 Å.
Volume 15.89 Å³/atom. Energy 0.0 meV/atom.
By those neighbours, the Cs polyhedra share corners and faces with one another and form a three-dimensional network; the Mg polyhedra share corners with one another and form chains; the Zn polyhedra share corners with one another and form chains; no two Ni share an anion. All the bonds between cations and anions together form a three-dimensional network.

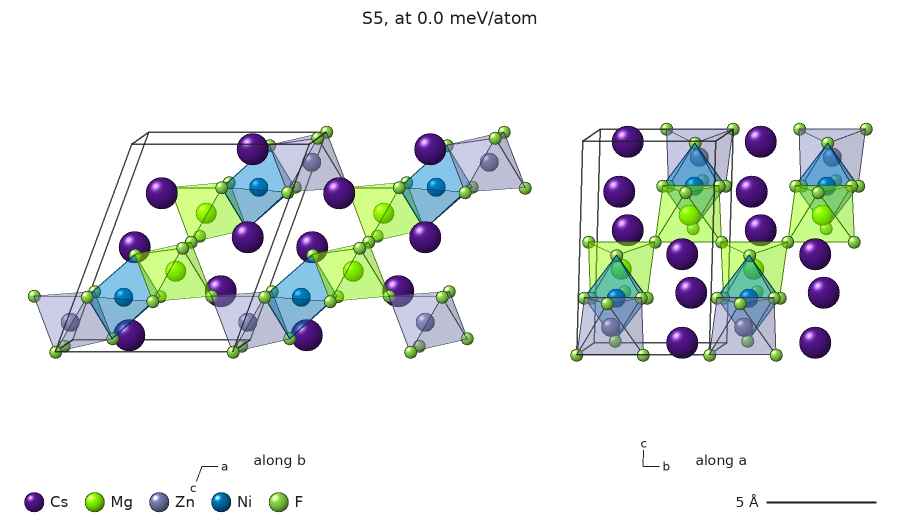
S5, at 0.0 meV/atom, seen along b (left) and along a (right), with its conventional cell outlined. Polyhedra are drawn round Mg, Zn and Ni, and the bonds of Cs are left out.

S6, with 60 atoms in the cell that was calculated:
P1; a 8.184, b 10.571, c 11.894, α 81.5, β 72.2, γ 77.6
Cs 0.937 0.146 0.700
Cs 0.209 0.754 0.791
Cs 0.231 0.858 0.131
Cs 0.185 0.647 0.449
Cs 0.458 0.251 0.541
Cs 0.484 0.359 0.882
Cs 0.435 0.146 0.200
Cs 0.710 0.752 0.290
Cs 0.731 0.858 0.632
Cs 0.687 0.646 0.950
Cs 0.959 0.252 0.040
Cs 0.984 0.358 0.382
Mg 0.110 0.443 0.755
Mg 0.559 0.561 0.574
Mg 0.809 0.065 0.325
Mg 0.608 0.440 0.259
Zn 0.858 0.942 0.010
Zn 0.308 0.066 0.824
Zn 0.362 0.939 0.506
Zn 0.058 0.561 0.074
Ni 0.584 0.003 0.916
Ni 0.834 0.502 0.665
Ni 0.083 0.002 0.416
Ni 0.336 0.502 0.166
F 0.084 0.003 0.916
F 0.335 0.002 0.665
F 0.709 0.252 0.292
F 0.110 0.901 0.567
F 0.824 0.902 0.853
F 0.470 0.613 0.212
F 0.054 0.104 0.265
F 0.344 0.104 0.979
F 0.699 0.390 0.621
F 0.334 0.502 0.665
F 0.584 0.501 0.416
F 0.959 0.752 0.041
F 0.363 0.401 0.318
F 0.075 0.402 0.604
F 0.716 0.117 0.960
F 0.310 0.602 0.015
F 0.593 0.602 0.726
F 0.948 0.892 0.370
F 0.587 0.003 0.414
F 0.832 0.005 0.168
F 0.209 0.256 0.790
F 0.608 0.902 0.068
F 0.324 0.901 0.352
F 0.969 0.614 0.710
F 0.559 0.104 0.764
F 0.843 0.103 0.477
F 0.203 0.388 0.122
F 0.832 0.500 0.169
F 0.086 0.501 0.913
F 0.459 0.748 0.540
F 0.864 0.402 0.816
F 0.576 0.401 0.106
F 0.217 0.115 0.460
F 0.804 0.602 0.514
F 0.095 0.602 0.229
F 0.451 0.889 0.872
Cs has 12 F at 3.03–3.24 Å; Mg has 6 F at 2.00–2.03 Å; Zn has 6 F at 2.03–2.08 Å; Ni has 6 F at 2.00 Å.
Volume 15.88 Å³/atom. Energy 0.0 meV/atom.
By those neighbours, the Cs polyhedra share corners and faces with one another and form a three-dimensional network; the Mg polyhedra share corners with one another and form isolated groups; the Zn polyhedra share corners with one another and form isolated groups; no two Ni share an anion. All the bonds between cations and anions together form a three-dimensional network.

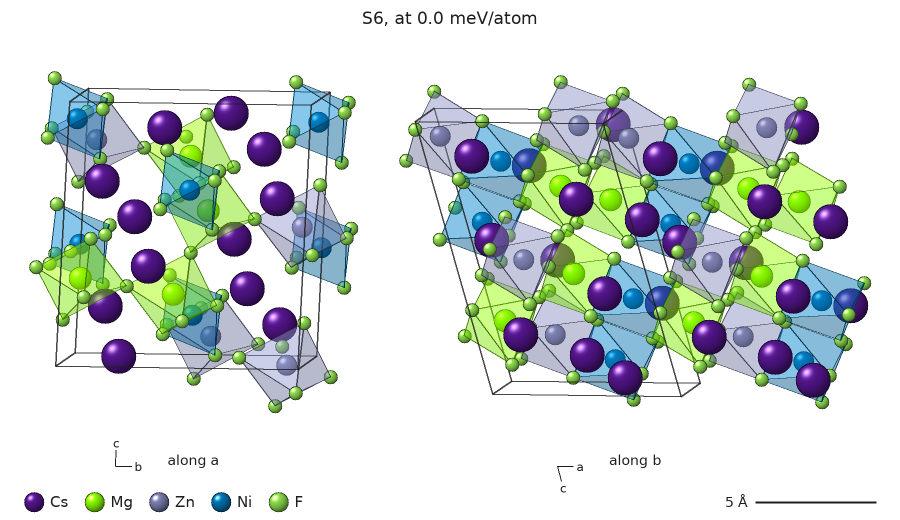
S6, at 0.0 meV/atom, seen along a (left) and along b (right), with its conventional cell outlined. Polyhedra are drawn round Mg, Zn and Ni, and the bonds of Cs are left out.

S7, with 60 atoms in the cell that was calculated:
P1; a 8.184, b 10.571, c 11.894, α 81.5, β 72.2, γ 77.6
Cs 0.853 0.145 0.783
Cs 0.126 0.753 0.874
Cs 0.148 0.857 0.215
Cs 0.601 0.646 0.033
Cs 0.875 0.250 0.123
Cs 0.900 0.358 0.466
Cs 0.351 0.146 0.283
Cs 0.625 0.751 0.375
Cs 0.648 0.858 0.715
Cs 0.103 0.646 0.533
Cs 0.375 0.252 0.624
Cs 0.400 0.358 0.965
Mg 0.527 0.439 0.339
Mg 0.975 0.560 0.158
Mg 0.725 0.065 0.407
Mg 0.023 0.442 0.842
Zn 0.775 0.938 0.093
Zn 0.225 0.065 0.907
Zn 0.277 0.941 0.589
Zn 0.474 0.561 0.657
Ni 0.501 0.001 0.999
Ni 0.250 0.501 0.249
Ni 0.999 0.002 0.499
Ni 0.751 0.502 0.749
F 0.000 0.001 0.000
F 0.250 0.003 0.748
F 0.125 0.256 0.875
F 0.026 0.901 0.650
F 0.741 0.900 0.937
F 0.885 0.614 0.795
F 0.970 0.103 0.348
F 0.261 0.103 0.062
F 0.115 0.389 0.204
F 0.751 0.500 0.249
F 0.000 0.502 0.000
F 0.875 0.747 0.125
F 0.780 0.401 0.901
F 0.492 0.400 0.188
F 0.634 0.114 0.044
F 0.725 0.602 0.598
F 0.009 0.601 0.310
F 0.864 0.891 0.454
F 0.502 0.004 0.496
F 0.748 0.002 0.252
F 0.626 0.252 0.373
F 0.525 0.900 0.151
F 0.239 0.901 0.435
F 0.386 0.612 0.294
F 0.476 0.103 0.848
F 0.758 0.103 0.560
F 0.619 0.387 0.705
F 0.248 0.501 0.751
F 0.503 0.499 0.497
F 0.375 0.751 0.623
F 0.280 0.400 0.400
F 0.992 0.401 0.689
F 0.132 0.116 0.542
F 0.220 0.601 0.098
F 0.511 0.602 0.812
F 0.368 0.889 0.954
Cs has 12 F at 3.03–3.24 Å; Mg has 6 F at 2.00–2.03 Å; Zn has 6 F at 2.03–2.08 Å; Ni has 6 F at 2.00 Å.
Volume 15.88 Å³/atom. Energy 0.0 meV/atom.
By those neighbours, the Cs polyhedra share corners and faces with one another and form a three-dimensional network; the Mg polyhedra share corners with one another and form isolated groups; the Zn polyhedra share corners with one another and form isolated groups; no two Ni share an anion. All the bonds between cations and anions together form a three-dimensional network.

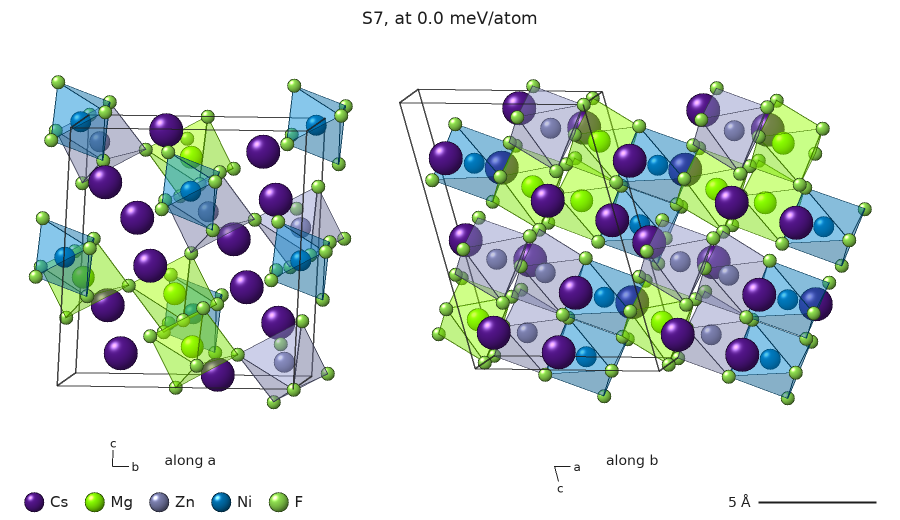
S7, at 0.0 meV/atom, seen along a (left) and along b (right), with its conventional cell outlined. Polyhedra are drawn round Mg, Zn and Ni, and the bonds of Cs are left out.

S8, with 30 atoms in the cell that was calculated:
C2/m; a 15.186, b 6.103, c 10.572, α 90.0, β 103.4, γ 90.0
Cs 4i 0.931 0.500 0.644
Cs 4i 0.750 0.000 0.749
Cs 4i 0.567 0.500 0.856
Mg 4i 0.817 0.500 0.941
Zn 4i 0.816 0.000 0.436
Ni 2c 0.000 0.000 0.500
Ni 2b 0.000 0.500 0.000
F 4e 0.750 0.250 0.000
F 4i 0.750 0.000 0.246
F 8j 0.912 0.215 0.398
F 4i 0.910 0.500 0.112
F 8j 0.590 0.788 0.100
F 4i 0.589 0.500 0.387
F 4f 0.750 0.750 0.500
Cs has 12 F at 3.04–3.23 Å; Mg has 6 F at 2.00–2.03 Å; Zn has 6 F at 2.03–2.08 Å; Ni has 6 F at 2.00 Å.
Volume 15.88 Å³/atom. Energy 0.0 meV/atom.
By those neighbours, the Cs polyhedra share corners and faces with one another and form a three-dimensional network; the Mg polyhedra share corners with one another and form chains; the Zn polyhedra share corners with one another and form chains; no two Ni share an anion. All the bonds between cations and anions together form a three-dimensional network.

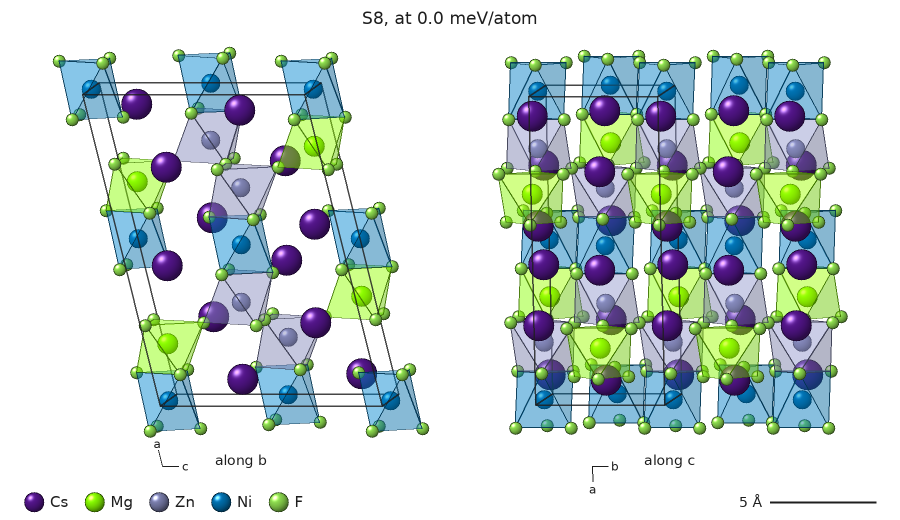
S8, at 0.0 meV/atom, seen along b (left) and along c (right), with its conventional cell outlined. Polyhedra are drawn round Mg, Zn and Ni, and the bonds of Cs are left out.

S9, with 60 atoms in the cell that was calculated:
P1; a 8.184, b 11.894, c 11.894, α 61.7, β 72.2, γ 72.2
Cs 0.750 0.000 0.750
Cs 0.327 0.394 0.144
Cs 0.673 0.605 0.856
Cs 0.249 0.999 0.250
Cs 0.325 0.893 0.644
Cs 0.673 0.105 0.356
Cs 0.251 0.500 0.749
Cs 0.828 0.894 0.144
Cs 0.174 0.106 0.856
Cs 0.749 0.500 0.251
Cs 0.825 0.393 0.645
Cs 0.174 0.606 0.356
Mg 0.004 0.687 0.941
Mg 0.993 0.312 0.062
Mg 0.007 0.190 0.437
Mg 0.495 0.810 0.060
Zn 0.993 0.812 0.563
Zn 0.496 0.309 0.561
Zn 0.503 0.187 0.941
Zn 0.506 0.690 0.437
Ni 0.249 0.249 0.500
Ni 0.249 0.749 0.000
Ni 0.750 0.750 0.500
Ni 0.751 0.250 0.001
F 0.750 0.749 0.000
F 0.999 0.500 0.001
F 0.998 0.748 0.754
F 0.724 0.851 0.602
F 0.439 0.135 0.601
F 0.441 0.850 0.888
F 0.270 0.649 0.900
F 0.058 0.860 0.900
F 0.561 0.148 0.115
F 0.753 0.248 0.498
F 0.998 0.003 0.499
F 0.000 0.251 0.250
F 0.728 0.351 0.101
F 0.941 0.139 0.101
F 0.939 0.851 0.387
F 0.271 0.149 0.399
F 0.561 0.864 0.398
F 0.058 0.149 0.611
F 0.247 0.251 0.003
F 0.501 0.996 0.001
F 0.500 0.249 0.751
F 0.225 0.350 0.601
F 0.939 0.636 0.602
F 0.941 0.351 0.890
F 0.775 0.149 0.900
F 0.561 0.363 0.900
F 0.059 0.649 0.112
F 0.250 0.750 0.500
F 0.500 0.500 0.499
F 0.502 0.751 0.246
F 0.230 0.850 0.100
F 0.441 0.638 0.100
F 0.439 0.350 0.386
F 0.776 0.649 0.399
F 0.059 0.361 0.399
F 0.561 0.649 0.613
Cs has 12 F at 3.03–3.24 Å; Mg has 6 F at 2.00–2.03 Å; Zn has 6 F at 2.03–2.08 Å; Ni has 6 F at 2.00 Å.
Volume 15.88 Å³/atom. Energy 0.0 meV/atom.
By those neighbours, the Cs polyhedra share corners and faces with one another and form a three-dimensional network; the Mg polyhedra share corners with one another and form isolated groups; the Zn polyhedra share corners with one another and form isolated groups; no two Ni share an anion. All the bonds between cations and anions together form a three-dimensional network.

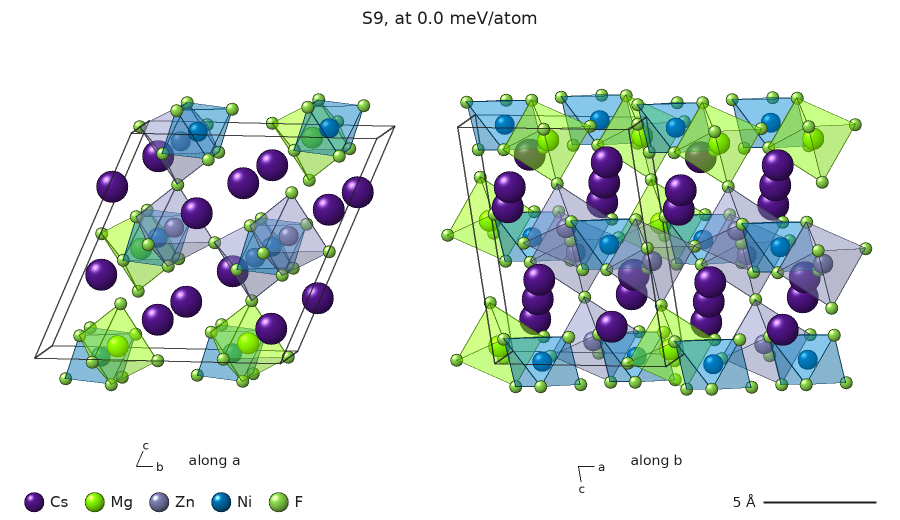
S9, at 0.0 meV/atom, seen along a (left) and along b (right), with its conventional cell outlined. Polyhedra are drawn round Mg, Zn and Ni, and the bonds of Cs are left out.

S10, with 60 atoms in the cell that was calculated:
C2; a 20.418, b 12.206, c 8.183, α 90.0, β 110.8, γ 90.0
Cs 4c 0.144 0.750 0.922
Cs 4c 0.606 0.500 0.577
Cs 2a 0.000 0.002 0.000
Cs 4c 0.144 0.251 0.925
Cs 4c 0.106 0.501 0.575
Cs 4c 0.250 0.251 0.499
Cs 2a 0.000 0.500 0.000
Mg 4c 0.060 0.752 0.255
Mg 4c 0.689 0.499 0.243
Zn 4c 0.062 0.249 0.256
Zn 4c 0.189 0.503 0.247
Ni 2b 0.000 0.250 0.500
Ni 2b 0.000 0.751 0.500
Ni 4c 0.750 0.501 0.000
F 4c 0.005 0.857 0.691
F 4c 0.149 0.501 0.975
F 4c 0.006 0.143 0.689
F 4c 0.101 0.250 0.526
F 4c 0.625 0.375 0.249
F 2a 0.000 0.752 0.000
F 4c 0.755 0.606 0.191
F 4c 0.649 0.500 0.979
F 4c 0.256 0.394 0.190
F 4c 0.743 0.608 0.811
F 4c 0.245 0.394 0.809
F 4c 0.100 0.751 0.520
F 4c 0.125 0.376 0.251
F 4c 0.626 0.623 0.251
F 2a 0.000 0.250 0.000
F 4c 0.124 0.629 0.249
F 4c 0.251 0.501 0.503
F 4c 0.006 0.358 0.689
F 4c 0.005 0.645 0.691
Cs has 12 F at 3.03–3.23 Å; Mg has 6 F at 2.00–2.03 Å; Zn has 6 F at 2.03–2.08 Å; Ni has 6 F at 2.00 Å.
Volume 15.88 Å³/atom. Energy 0.0 meV/atom.
By those neighbours, the Cs polyhedra share corners and faces with one another and form a three-dimensional network; the Mg polyhedra share corners with one another and form isolated groups; the Zn polyhedra share corners with one another and form isolated groups; no two Ni share an anion. All the bonds between cations and anions together form a three-dimensional network.

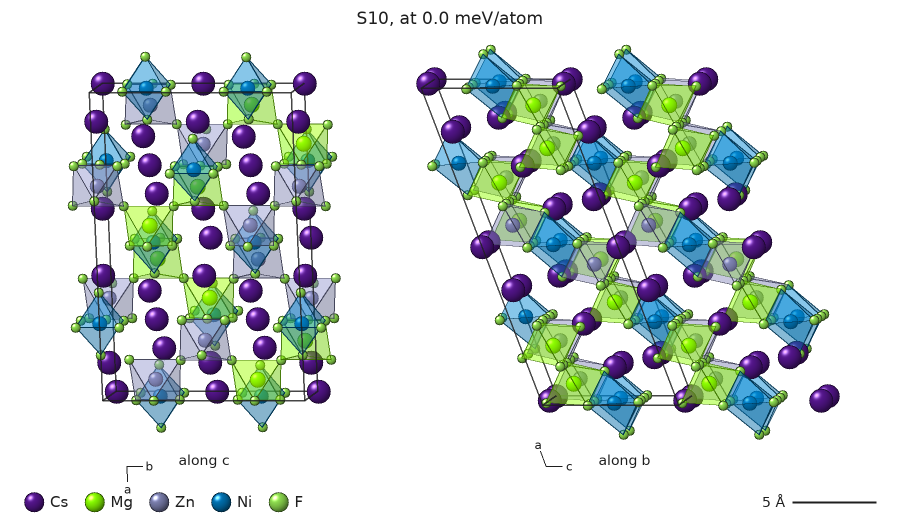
S10, at 0.0 meV/atom, seen along c (left) and along b (right), with its conventional cell outlined. Polyhedra are drawn round Mg, Zn and Ni, and the bonds of Cs are left out.

S11, with 30 atoms in the cell that was calculated:
C2/m; a 15.188, b 6.103, c 10.569, α 90.0, β 103.4, γ 90.0
Cs 2a 0.000 0.000 0.000
Cs 4i 0.682 0.500 0.395
Cs 2d 0.000 0.500 0.500
Cs 4i 0.683 0.000 0.894
Mg 4i 0.567 0.000 0.187
Zn 4i 0.934 0.000 0.309
Ni 4i 0.749 0.000 0.250
F 8j 0.500 0.246 0.248
F 2b 0.000 0.500 0.000
F 8j 0.838 0.214 0.350
F 4i 0.841 0.500 0.640
F 8j 0.660 0.788 0.149
F 2c 0.000 0.000 0.500
F 4i 0.838 0.000 0.136
Cs has 12 F at 3.04–3.23 Å; Mg has 6 F at 2.00–2.03 Å; Zn has 6 F at 2.03–2.08 Å; Ni has 6 F at 2.00 Å.
Volume 15.88 Å³/atom. Energy 0.0 meV/atom.
By those neighbours, the Cs polyhedra share corners and faces with one another and form a three-dimensional network; the Mg polyhedra share corners with one another and form isolated groups; the Zn polyhedra share corners with one another and form isolated groups; no two Ni share an anion. All the bonds between cations and anions together form a three-dimensional network.

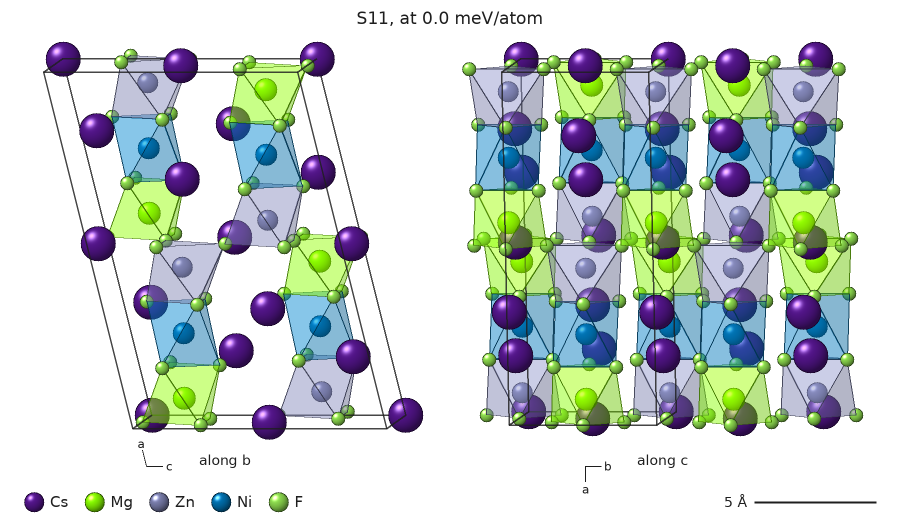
S11, at 0.0 meV/atom, seen along b (left) and along c (right), with its conventional cell outlined. Polyhedra are drawn round Mg, Zn and Ni, and the bonds of Cs are left out.

S12, with 30 atoms in the cell that was calculated:
P2/m; a 8.182, b 6.103, c 10.208, α 90.0, β 110.8, γ 90.0
Cs 2m 0.576 0.000 0.712
Cs 1c 0.000 0.000 0.500
Cs 2n 0.923 0.500 0.789
Cs 1e 0.500 0.500 0.000
Mg 2n 0.254 0.500 0.620
Zn 2m 0.244 0.000 0.875
Ni 1h 0.500 0.500 0.500
Ni 1a 0.000 0.000 0.000
F 4o 0.248 0.254 0.747
F 1d 0.500 0.000 0.000
F 4o 0.309 0.712 0.488
F 2m 0.026 0.000 0.203
F 4o 0.189 0.785 0.012
F 2n 0.480 0.500 0.299
F 1f 0.000 0.500 0.500
Cs has 12 F at 3.04–3.23 Å; Mg has 6 F at 2.00–2.03 Å; Zn has 6 F at 2.03–2.08 Å; Ni has 6 F at 2.00 Å.
Volume 15.88 Å³/atom. Energy 0.0 meV/atom.
By those neighbours, the Cs polyhedra share corners and faces with one another and form a three-dimensional network; the Mg polyhedra share corners with one another and form isolated groups; the Zn polyhedra share corners with one another and form isolated groups; no two Ni share an anion. All the bonds between cations and anions together form a three-dimensional network.

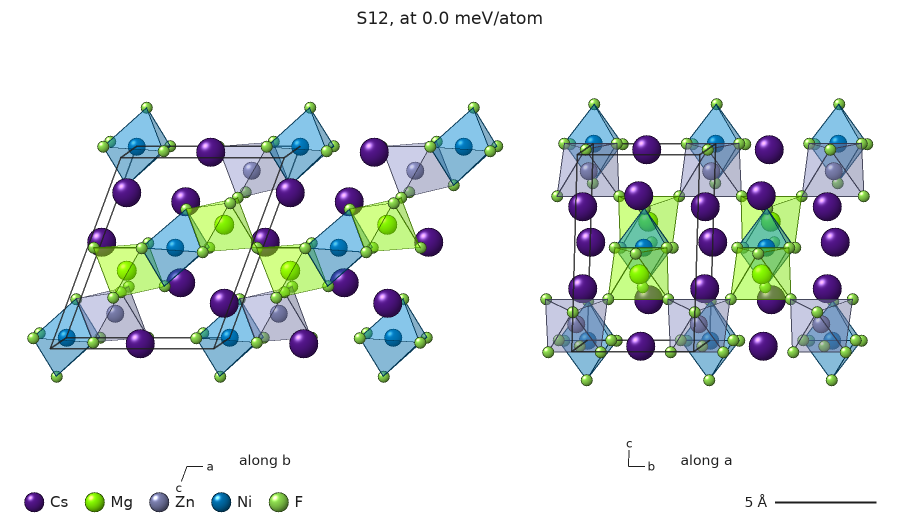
S12, at 0.0 meV/atom, seen along b (left) and along a (right), with its conventional cell outlined. Polyhedra are drawn round Mg, Zn and Ni, and the bonds of Cs are left out.

S13, with 60 atoms in the cell that was calculated:
P1; a 8.183, b 10.570, c 11.894, α 81.5, β 72.2, γ 77.6
Cs 0.357 0.149 0.280
Cs 0.132 0.754 0.871
Cs 0.157 0.860 0.213
Cs 0.608 0.649 0.031
Cs 0.382 0.255 0.622
Cs 0.405 0.360 0.963
Cs 0.858 0.148 0.781
Cs 0.630 0.754 0.373
Cs 0.655 0.861 0.713
Cs 0.110 0.648 0.531
Cs 0.882 0.255 0.122
Cs 0.904 0.361 0.463
Mg 0.783 0.943 0.089
Mg 0.734 0.064 0.404
Mg 0.983 0.568 0.156
Mg 0.232 0.064 0.908
Zn 0.032 0.441 0.841
Zn 0.283 0.946 0.589
Zn 0.535 0.442 0.337
Zn 0.483 0.565 0.655
Ni 0.508 0.004 0.998
Ni 0.758 0.504 0.747
Ni 0.006 0.005 0.497
Ni 0.256 0.505 0.247
F 0.008 0.003 0.998
F 0.255 0.006 0.750
F 0.633 0.251 0.371
F 0.032 0.904 0.648
F 0.749 0.903 0.936
F 0.890 0.617 0.792
F 0.477 0.104 0.847
F 0.765 0.105 0.557
F 0.625 0.390 0.703
F 0.258 0.503 0.748
F 0.508 0.503 0.496
F 0.883 0.755 0.122
F 0.283 0.403 0.398
F 0.998 0.402 0.685
F 0.139 0.119 0.541
F 0.733 0.605 0.596
F 0.015 0.606 0.308
F 0.872 0.893 0.452
F 0.509 0.006 0.494
F 0.758 0.003 0.247
F 0.132 0.251 0.874
F 0.537 0.903 0.148
F 0.247 0.904 0.434
F 0.390 0.617 0.291
F 0.978 0.105 0.345
F 0.266 0.104 0.059
F 0.121 0.394 0.202
F 0.759 0.506 0.245
F 0.005 0.506 0.000
F 0.383 0.755 0.622
F 0.782 0.403 0.900
F 0.497 0.403 0.183
F 0.643 0.115 0.042
F 0.228 0.606 0.096
F 0.518 0.605 0.810
F 0.372 0.892 0.953
Cs has 12 F at 3.03–3.24 Å; Mg has 6 F at 2.00–2.03 Å; Zn has 6 F at 2.03–2.08 Å; Ni has 6 F at 2.00 Å.
Volume 15.88 Å³/atom. Energy 0.0 meV/atom.
By those neighbours, the Cs polyhedra share corners and faces with one another and form a three-dimensional network; the Mg polyhedra share corners with one another and form isolated groups; the Zn polyhedra share corners with one another and form isolated groups; no two Ni share an anion. All the bonds between cations and anions together form a three-dimensional network.

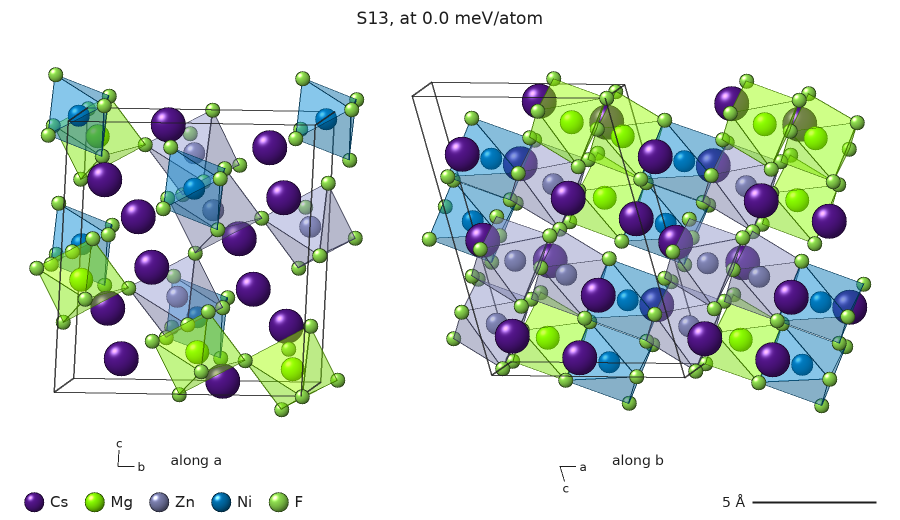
S13, at 0.0 meV/atom, seen along a (left) and along b (right), with its conventional cell outlined. Polyhedra are drawn round Mg, Zn and Ni, and the bonds of Cs are left out.

S14, with 60 atoms in the cell that was calculated:
P1; a 8.183, b 10.571, c 11.893, α 81.5, β 72.2, γ 77.6
Cs 0.857 0.144 0.779
Cs 0.129 0.752 0.870
Cs 0.151 0.856 0.211
Cs 0.605 0.644 0.029
Cs 0.878 0.249 0.120
Cs 0.902 0.356 0.461
Cs 0.355 0.144 0.279
Cs 0.628 0.749 0.370
Cs 0.652 0.856 0.712
Cs 0.105 0.644 0.528
Cs 0.378 0.249 0.620
Cs 0.404 0.356 0.962
Mg 0.981 0.559 0.152
Mg 0.730 0.060 0.404
Mg 0.029 0.441 0.837
Mg 0.479 0.559 0.655
Zn 0.779 0.937 0.089
Zn 0.229 0.064 0.903
Zn 0.531 0.438 0.338
Zn 0.282 0.937 0.586
Ni 0.504 0.000 0.996
Ni 0.254 0.500 0.245
Ni 0.004 0.000 0.495
Ni 0.755 0.500 0.746
F 0.004 0.001 0.996
F 0.129 0.254 0.870
F 0.264 0.102 0.059
F 0.030 0.898 0.646
F 0.744 0.899 0.933
F 0.889 0.612 0.790
F 0.975 0.100 0.344
F 0.371 0.887 0.951
F 0.119 0.388 0.199
F 0.757 0.500 0.243
F 0.005 0.501 0.995
F 0.880 0.746 0.120
F 0.784 0.400 0.896
F 0.494 0.398 0.183
F 0.637 0.113 0.040
F 0.724 0.600 0.595
F 0.013 0.600 0.305
F 0.869 0.888 0.450
F 0.507 0.000 0.493
F 0.753 0.000 0.248
F 0.630 0.247 0.371
F 0.529 0.898 0.147
F 0.244 0.898 0.431
F 0.387 0.613 0.290
F 0.480 0.102 0.844
F 0.763 0.100 0.556
F 0.619 0.388 0.701
F 0.254 0.500 0.746
F 0.503 0.500 0.498
F 0.380 0.746 0.621
F 0.279 0.399 0.397
F 0.996 0.400 0.685
F 0.137 0.113 0.539
F 0.225 0.600 0.094
F 0.513 0.600 0.807
F 0.255 0.001 0.745
Cs has 12 F at 3.03–3.24 Å; Mg has 6 F at 2.00–2.03 Å; Zn has 6 F at 2.03–2.08 Å; Ni has 6 F at 2.00 Å.
Volume 15.88 Å³/atom. Energy 0.0 meV/atom.
By those neighbours, the Cs polyhedra share corners and faces with one another and form a three-dimensional network; the Mg polyhedra share corners with one another and form isolated groups; the Zn polyhedra share corners with one another and form isolated groups; no two Ni share an anion. All the bonds between cations and anions together form a three-dimensional network.

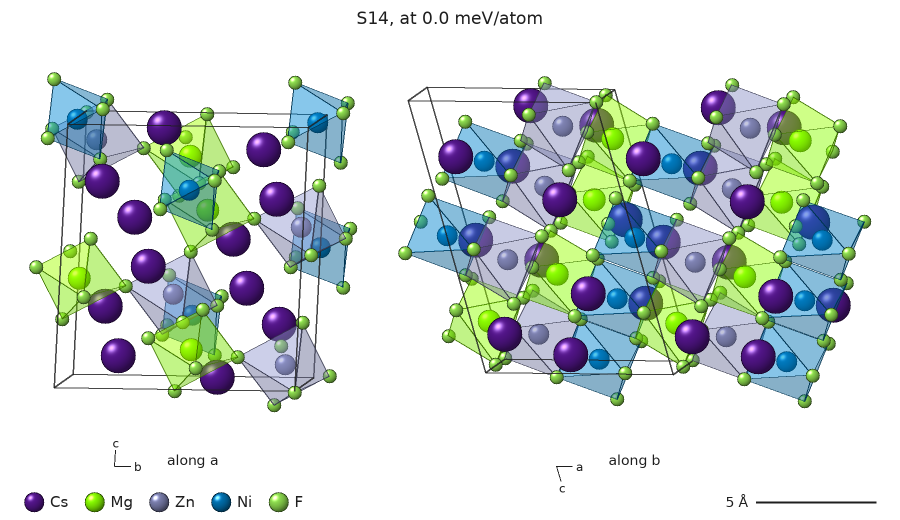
S14, at 0.0 meV/atom, seen along a (left) and along b (right), with its conventional cell outlined. Polyhedra are drawn round Mg, Zn and Ni, and the bonds of Cs are left out.

S15, with 60 atoms in the cell that was calculated:
P1; a 8.183, b 10.570, c 11.894, α 81.5, β 72.2, γ 77.6
Cs 0.852 0.143 0.784
Cs 0.125 0.750 0.875
Cs 0.147 0.855 0.215
Cs 0.602 0.644 0.034
Cs 0.876 0.248 0.124
Cs 0.899 0.355 0.466
Cs 0.351 0.143 0.283
Cs 0.626 0.748 0.374
Cs 0.649 0.855 0.716
Cs 0.102 0.644 0.533
Cs 0.375 0.250 0.625
Cs 0.399 0.356 0.965
Mg 0.524 0.436 0.341
Mg 0.276 0.940 0.589
Mg 0.723 0.061 0.410
Mg 0.023 0.439 0.840
Zn 0.774 0.939 0.093
Zn 0.225 0.062 0.905
Zn 0.974 0.558 0.158
Zn 0.473 0.562 0.657
Ni 0.499 0.000 0.999
Ni 0.251 0.499 0.250
Ni 0.000 0.000 0.499
Ni 0.750 0.500 0.749
F 0.000 0.000 0.999
F 0.252 0.999 0.746
F 0.125 0.253 0.873
F 0.030 0.899 0.650
F 0.739 0.899 0.937
F 0.885 0.611 0.795
F 0.969 0.101 0.349
F 0.259 0.101 0.062
F 0.118 0.385 0.205
F 0.748 0.496 0.252
F 0.001 0.498 0.997
F 0.874 0.749 0.125
F 0.779 0.399 0.900
F 0.492 0.398 0.189
F 0.632 0.114 0.044
F 0.724 0.601 0.598
F 0.010 0.599 0.313
F 0.864 0.889 0.455
F 0.500 0.000 0.499
F 0.747 0.001 0.253
F 0.624 0.249 0.375
F 0.524 0.899 0.152
F 0.241 0.899 0.438
F 0.386 0.609 0.295
F 0.475 0.101 0.847
F 0.758 0.100 0.561
F 0.617 0.387 0.705
F 0.247 0.500 0.751
F 0.501 0.498 0.498
F 0.375 0.753 0.623
F 0.279 0.398 0.401
F 0.991 0.400 0.688
F 0.135 0.111 0.544
F 0.225 0.600 0.098
F 0.510 0.601 0.812
F 0.367 0.887 0.955
Cs has 12 F at 3.03–3.23 Å; Mg has 6 F at 2.00–2.03 Å; Zn has 6 F at 2.03–2.08 Å; Ni has 6 F at 2.00 Å.
Volume 15.88 Å³/atom. Energy +0.1 meV/atom.
By those neighbours, the Cs polyhedra share corners and faces with one another and form a three-dimensional network; the Mg polyhedra share corners with one another and form isolated groups; the Zn polyhedra share corners with one another and form isolated groups; no two Ni share an anion. All the bonds between cations and anions together form a three-dimensional network.

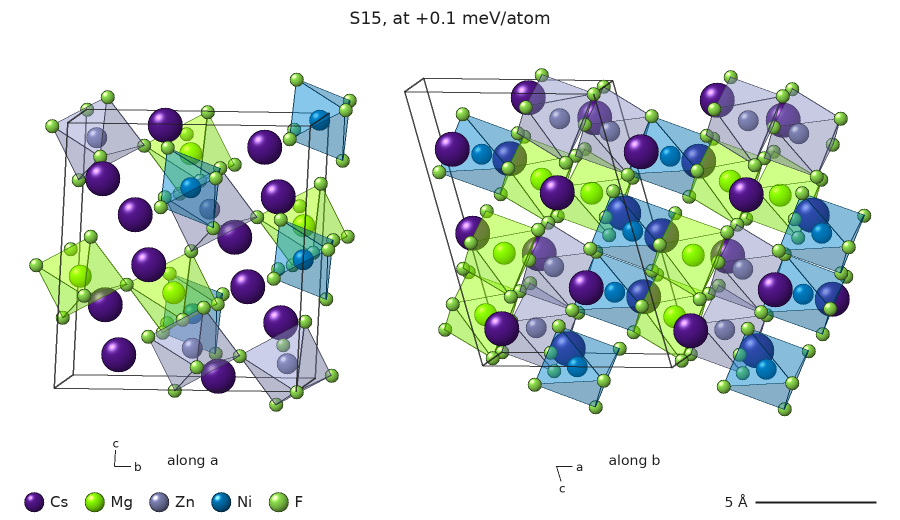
S15, at +0.1 meV/atom, seen along a (left) and along b (right), with its conventional cell outlined. Polyhedra are drawn round Mg, Zn and Ni, and the bonds of Cs are left out.

S16, with 60 atoms in the cell that was calculated:
P1; a 8.184, b 10.570, c 11.894, α 81.5, β 72.2, γ 77.6
Cs 0.851 0.146 0.789
Cs 0.125 0.752 0.880
Cs 0.147 0.858 0.221
Cs 0.599 0.646 0.039
Cs 0.874 0.251 0.131
Cs 0.896 0.358 0.471
Cs 0.351 0.146 0.289
Cs 0.624 0.751 0.381
Cs 0.648 0.858 0.722
Cs 0.101 0.645 0.539
Cs 0.375 0.252 0.630
Cs 0.398 0.357 0.971
Mg 0.773 0.938 0.096
Mg 0.974 0.564 0.161
Mg 0.272 0.941 0.596
Mg 0.021 0.442 0.848
Zn 0.221 0.064 0.913
Zn 0.525 0.441 0.345
Zn 0.722 0.061 0.413
Zn 0.470 0.564 0.665
Ni 0.499 0.001 0.005
Ni 0.247 0.502 0.254
Ni 0.999 0.001 0.505
Ni 0.749 0.502 0.755
F 0.996 0.000 0.007
F 0.249 0.002 0.753
F 0.122 0.255 0.881
F 0.028 0.901 0.656
F 0.740 0.900 0.944
F 0.884 0.613 0.801
F 0.973 0.102 0.353
F 0.259 0.103 0.068
F 0.112 0.391 0.209
F 0.750 0.504 0.252
F 0.998 0.502 0.005
F 0.873 0.751 0.129
F 0.777 0.401 0.907
F 0.487 0.401 0.191
F 0.634 0.112 0.051
F 0.723 0.603 0.604
F 0.006 0.603 0.315
F 0.866 0.887 0.461
F 0.496 0.000 0.507
F 0.750 0.998 0.253
F 0.623 0.251 0.379
F 0.528 0.900 0.156
F 0.240 0.901 0.444
F 0.380 0.616 0.298
F 0.473 0.103 0.854
F 0.759 0.102 0.568
F 0.616 0.389 0.711
F 0.246 0.501 0.758
F 0.498 0.502 0.505
F 0.372 0.755 0.630
F 0.273 0.401 0.406
F 0.990 0.401 0.695
F 0.134 0.113 0.550
F 0.219 0.603 0.103
F 0.509 0.603 0.819
F 0.366 0.889 0.960
Cs has 12 F at 3.04–3.24 Å; Mg has 6 F at 2.00–2.03 Å; Zn has 6 F at 2.03–2.08 Å; Ni has 6 F at 2.00 Å.
Volume 15.88 Å³/atom. Energy +0.1 meV/atom.
By those neighbours, the Cs polyhedra share corners and faces with one another and form a three-dimensional network; the Mg polyhedra share corners with one another and form isolated groups; the Zn polyhedra share corners with one another and form isolated groups; no two Ni share an anion. All the bonds between cations and anions together form a three-dimensional network.

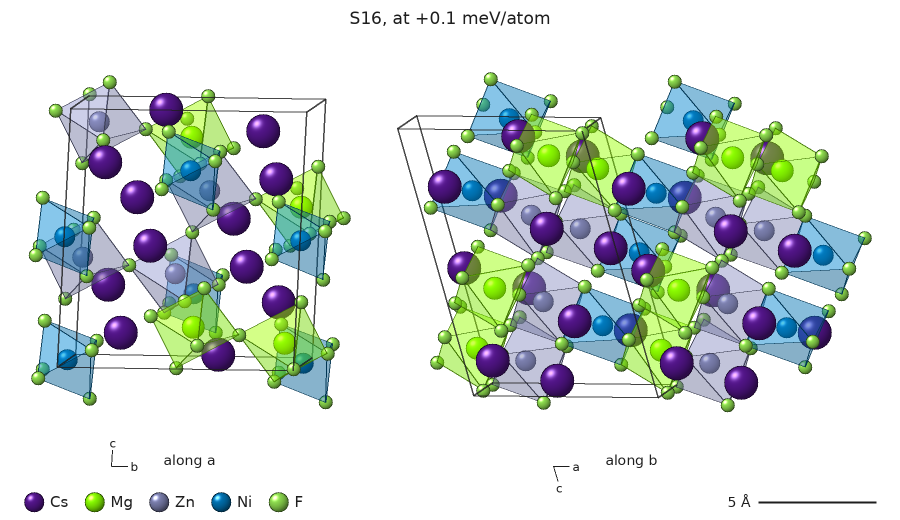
S16, at +0.1 meV/atom, seen along a (left) and along b (right), with its conventional cell outlined. Polyhedra are drawn round Mg, Zn and Ni, and the bonds of Cs are left out.

S17, with 60 atoms in the cell that was calculated:
Cm; a 20.418, b 12.205, c 8.184, α 90.0, β 110.8, γ 90.0
Cs 4b 0.857 0.750 0.324
Cs 2a 0.895 0.500 0.672
Cs 2a 0.502 0.500 0.249
Cs 2a 0.395 0.500 0.670
Cs 4b 0.751 0.749 0.747
Cs 2a 0.107 0.500 0.825
Cs 4b 0.145 0.250 0.171
Cs 2a 0.607 0.500 0.822
Cs 2a 0.001 0.500 0.247
Mg 4b 0.940 0.752 0.990
Mg 2a 0.312 0.500 0.002
Mg 2a 0.192 0.500 0.493
Zn 2a 0.814 0.500 0.003
Zn 4b 0.062 0.748 0.500
Zn 2a 0.690 0.500 0.491
Ni 4b 0.001 0.750 0.748
Ni 2a 0.252 0.500 0.246
Ni 2a 0.752 0.500 0.246
F 4b 0.995 0.358 0.558
F 2a 0.853 0.500 0.273
F 4b 0.006 0.355 0.939
F 4b 0.900 0.751 0.726
F 4b 0.876 0.876 0.996
F 4b 0.127 0.377 0.498
F 4b 0.000 0.750 0.244
F 4b 0.246 0.606 0.056
F 2a 0.352 0.500 0.267
F 4b 0.745 0.393 0.058
F 4b 0.257 0.606 0.438
F 4b 0.758 0.393 0.436
F 4b 0.877 0.372 0.998
F 4b 0.102 0.250 0.772
F 2a 0.151 0.500 0.227
F 2a 0.252 0.500 0.747
F 4b 0.995 0.857 0.558
F 4b 0.006 0.857 0.938
F 2a 0.650 0.500 0.221
F 4b 0.626 0.626 0.496
F 2a 0.752 0.500 0.747
Cs has 12 F at 3.04–3.24 Å; Mg has 6 F at 2.00–2.03 Å; Zn has 6 F at 2.03–2.08 Å; Ni has 6 F at 2.00 Å.
Volume 15.88 Å³/atom. Energy +0.1 meV/atom.
By those neighbours, the Cs polyhedra share corners and faces with one another and form a three-dimensional network; the Mg polyhedra share corners with one another and form isolated groups; the Zn polyhedra share corners with one another and form isolated groups; no two Ni share an anion. All the bonds between cations and anions together form a three-dimensional network.

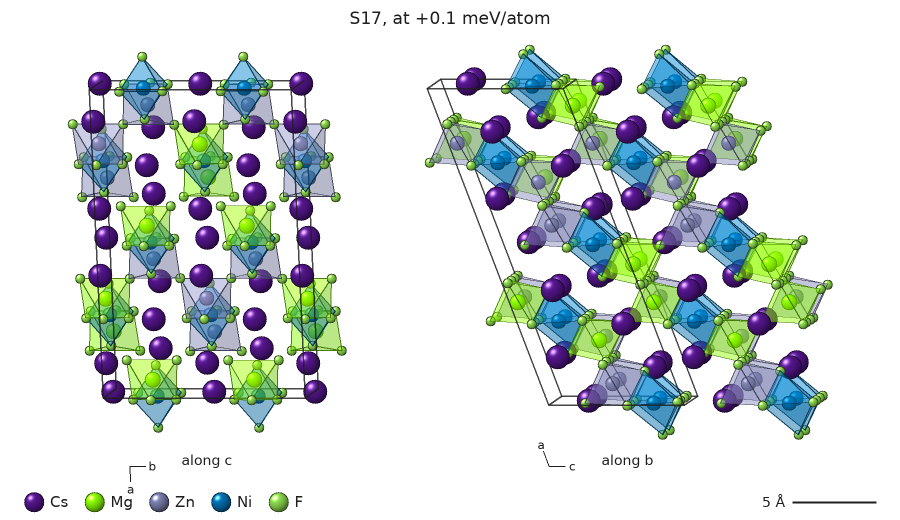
S17, at +0.1 meV/atom, seen along c (left) and along b (right), with its conventional cell outlined. Polyhedra are drawn round Mg, Zn and Ni, and the bonds of Cs are left out.

S18, with 60 atoms in the cell that was calculated:
Cm; a 20.419, b 12.205, c 8.184, α 90.0, β 110.8, γ 90.0
Cs 4b 0.855 0.750 0.328
Cs 2a 0.394 0.500 0.673
Cs 2a 0.500 0.500 0.252
Cs 2a 0.894 0.500 0.676
Cs 4b 0.249 0.750 0.751
Cs 2a 0.606 0.500 0.829
Cs 4b 0.144 0.250 0.175
Cs 2a 0.105 0.500 0.826
Cs 2a 0.000 0.500 0.252
Mg 4b 0.938 0.751 0.994
Mg 2a 0.312 0.500 0.008
Mg 2a 0.689 0.500 0.494
Zn 2a 0.811 0.500 0.005
Zn 4b 0.060 0.248 0.504
Zn 2a 0.190 0.500 0.497
Ni 4b 0.999 0.250 0.751
Ni 2a 0.250 0.500 0.249
Ni 2a 0.750 0.500 0.251
F 4b 0.993 0.858 0.562
F 2a 0.851 0.500 0.276
F 4b 0.005 0.857 0.942
F 4b 0.899 0.249 0.730
F 4b 0.375 0.375 0.001
F 4b 0.625 0.377 0.501
F 4b 0.998 0.751 0.248
F 4b 0.245 0.606 0.059
F 2a 0.351 0.500 0.272
F 4b 0.743 0.393 0.061
F 4b 0.256 0.607 0.439
F 4b 0.755 0.394 0.442
F 4b 0.875 0.373 0.002
F 4b 0.100 0.750 0.776
F 2a 0.149 0.500 0.225
F 2a 0.749 0.500 0.748
F 4b 0.993 0.357 0.562
F 4b 0.005 0.355 0.942
F 2a 0.649 0.500 0.230
F 4b 0.125 0.625 0.501
F 2a 0.252 0.500 0.754
Cs has 12 F at 3.04–3.24 Å; Mg has 6 F at 2.00–2.03 Å; Zn has 6 F at 2.03–2.08 Å; Ni has 6 F at 2.00 Å.
Volume 15.88 Å³/atom. Energy +0.1 meV/atom.

S19, with 45 atoms in the cell that was calculated:
Cm; a 22.994, b 6.102, c 10.210, α 90.0, β 93.7, γ 90.0
Cs 2a 0.473 0.000 0.187
Cs 2a 0.499 0.500 0.501
Cs 2a 0.025 0.500 0.815
Cs 2a 0.307 0.500 0.521
Cs 2a 0.333 0.000 0.835
Cs 2a 0.358 0.500 0.147
Cs 2a 0.140 0.000 0.854
Cs 2a 0.166 0.500 0.167
Cs 2a 0.191 0.000 0.481
Mg 2a 0.415 0.000 0.536
Mg 2a 0.084 0.500 0.462
Mg 2a 0.080 0.000 0.206
Zn 2a 0.247 0.500 0.870
Zn 2a 0.418 0.500 0.794
Zn 2a 0.250 0.000 0.132
Ni 2a 0.333 0.000 0.335
Ni 2a 0.165 0.500 0.665
Ni 2a 0.499 0.500 0.001
F 2a 0.499 0.000 0.499
F 4b 0.082 0.250 0.334
F 2a 0.492 0.500 0.196
F 4b 0.396 0.788 0.387
F 2a 0.008 0.000 0.808
F 4b 0.102 0.712 0.613
F 2a 0.333 0.500 0.832
F 4b 0.417 0.246 0.666
F 2a 0.326 0.000 0.529
F 4b 0.228 0.285 0.717
F 2a 0.340 0.000 0.141
F 4b 0.436 0.714 0.950
F 2a 0.164 0.000 0.171
F 4b 0.249 0.750 0.001
F 2a 0.157 0.500 0.859
F 4b 0.063 0.788 0.055
F 2a 0.172 0.500 0.471
F 4b 0.269 0.215 0.285
Cs has 12 F at 3.04–3.25 Å; Mg has 6 F at 2.00–2.03 Å; Zn has 6 F at 2.03–2.08 Å; Ni has 6 F at 2.00 Å.
Volume 15.89 Å³/atom. Energy +0.1 meV/atom.

S20, with 60 atoms in the cell that was calculated:
P1; a 8.183, b 11.893, c 11.894, α 61.7, β 72.2, γ 72.2
Cs 0.327 0.145 0.394
Cs 0.672 0.357 0.105
Cs 0.251 0.252 0.999
Cs 0.325 0.645 0.893
Cs 0.675 0.857 0.605
Cs 0.751 0.752 0.999
Cs 0.827 0.145 0.894
Cs 0.174 0.358 0.605
Cs 0.750 0.251 0.500
Cs 0.827 0.646 0.393
Cs 0.174 0.857 0.106
Cs 0.250 0.751 0.500
Mg 0.993 0.064 0.309
Mg 0.004 0.439 0.190
Mg 0.493 0.062 0.810
Mg 0.495 0.561 0.309
Zn 0.994 0.561 0.813
Zn 0.003 0.942 0.687
Zn 0.506 0.439 0.686
Zn 0.503 0.939 0.188
Ni 0.749 0.501 0.749
Ni 0.750 0.001 0.249
Ni 0.249 0.501 0.249
Ni 0.250 0.001 0.749
F 0.560 0.115 0.148
F 0.275 0.901 0.648
F 0.560 0.400 0.862
F 0.940 0.103 0.138
F 0.939 0.387 0.851
F 0.723 0.602 0.851
F 0.999 0.252 0.250
F 0.500 0.002 0.997
F 0.247 0.003 0.250
F 0.058 0.612 0.149
F 0.270 0.400 0.149
F 0.060 0.901 0.863
F 0.440 0.601 0.138
F 0.441 0.890 0.850
F 0.728 0.103 0.350
F 0.999 0.752 0.750
F 0.997 0.499 0.003
F 0.250 0.501 0.749
F 0.061 0.116 0.648
F 0.775 0.900 0.149
F 0.059 0.400 0.361
F 0.441 0.102 0.638
F 0.441 0.390 0.350
F 0.230 0.602 0.350
F 0.501 0.248 0.750
F 0.000 0.004 0.496
F 0.747 0.003 0.750
F 0.560 0.615 0.648
F 0.776 0.400 0.648
F 0.560 0.900 0.363
F 0.939 0.602 0.636
F 0.941 0.891 0.350
F 0.229 0.102 0.850
F 0.501 0.748 0.250
F 0.502 0.502 0.496
F 0.750 0.500 0.249
Cs has 12 F at 3.04–3.23 Å; Mg has 6 F at 2.00–2.03 Å; Zn has 6 F at 2.03–2.08 Å; Ni has 6 F at 2.00 Å.
Volume 15.88 Å³/atom. Energy +0.1 meV/atom.

S927, with 45 atoms in the cell that was calculated:
Cm; a 10.574, b 6.105, c 22.522, α 90.0, β 99.0, γ 90.0
Cs 2a 0.202 0.500 0.331
Cs 2a 0.496 0.500 0.212
Cs 2a 0.131 0.500 0.117
Cs 2a 0.980 0.500 0.662
Cs 2a 0.277 0.500 0.557
Cs 2a 0.908 0.500 0.449
Cs 2a 0.425 0.500 0.998
Cs 2a 0.723 0.500 0.890
Cs 2a 0.353 0.500 0.782
Mg 2a 0.814 0.500 0.165
Mg 2a 0.590 0.500 0.496
Mg 2a 0.035 0.500 0.828
Zn 2a 0.854 0.500 0.287
Zn 2a 0.630 0.500 0.616
Zn 2a 0.077 0.500 0.952
Ni 2a 0.774 0.500 0.046
Ni 2a 0.551 0.500 0.377
Ni 2a 0.671 0.500 0.736
F 2a 0.975 0.500 0.223
F 4b 0.762 0.287 0.223
F 2a 0.653 0.500 0.107
F 4b 0.865 0.712 0.107
F 4b 0.953 0.752 0.331
F 2a 0.701 0.500 0.331
F 2a 0.752 0.500 0.554
F 4b 0.038 0.786 0.554
F 2a 0.430 0.500 0.439
F 4b 0.142 0.213 0.439
F 4b 0.722 0.716 0.675
F 2a 0.507 0.500 0.675
F 2a 0.196 0.500 0.889
F 4b 0.985 0.289 0.889
F 2a 0.855 0.500 0.780
F 4b 0.102 0.746 0.781
F 4b 0.176 0.750 0.000
F 2a 0.926 0.500 0.000
Cs has 12 F at 3.01–3.31 Å; Mg has 6 F at 1.96–2.03 Å; Zn has 6 F at 2.01–2.07 Å; Ni has 6 F at 2.02–2.05 Å.
Volume 15.96 Å³/atom. Energy +12.9 meV/atom.
By those neighbours, the Cs polyhedra share corners and faces with one another and form a three-dimensional network; no two Mg share an anion; no two Zn share an anion; no two Ni share an anion. All the bonds between cations and anions together form a three-dimensional network.

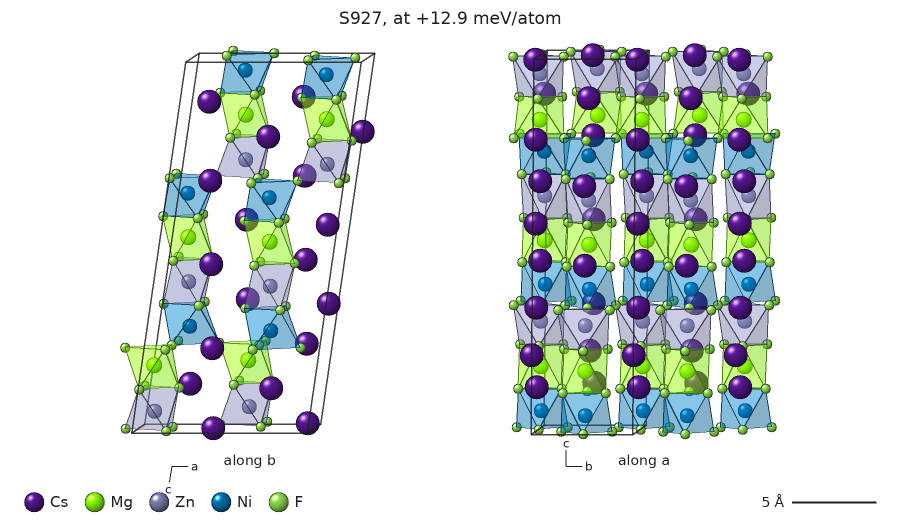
S927, at +12.9 meV/atom, seen along b (left) and along a (right), with its conventional cell outlined. Polyhedra are drawn round Mg, Zn and Ni, and the bonds of Cs are left out.

S930, with 60 atoms in the cell that was calculated:
P1; a 10.476, b 10.476, c 11.500, α 90.0, β 62.9, γ 60.0
Cs 0.067 0.965 0.897
Cs 0.737 0.131 0.398
Cs 0.571 0.381 0.145
Cs 0.235 0.215 0.648
Cs 0.738 0.631 0.898
Cs 0.400 0.798 0.397
Cs 0.236 0.048 0.147
Cs 0.903 0.882 0.647
Cs 0.403 0.298 0.898
Cs 0.069 0.467 0.397
Cs 0.905 0.714 0.144
Cs 0.568 0.549 0.648
Mg 0.478 0.093 0.287
Mg 0.809 0.431 0.287
Mg 0.478 0.928 0.785
Mg 0.662 0.834 0.505
Zn 0.334 0.499 0.503
Zn 0.998 0.169 0.503
Zn 0.331 0.669 0.004
Zn 0.999 0.333 0.006
Ni 0.144 0.594 0.784
Ni 0.661 0.001 0.008
Ni 0.141 0.761 0.286
Ni 0.811 0.260 0.785
F 0.569 0.906 0.148
F 0.711 0.047 0.147
F 0.379 0.405 0.648
F 0.428 0.189 0.148
F 0.236 0.691 0.648
F 0.094 0.547 0.647
F 0.406 0.294 0.395
F 0.240 0.131 0.395
F 0.236 0.632 0.896
F 0.071 0.464 0.896
F 0.902 0.798 0.896
F 0.569 0.964 0.396
F 0.234 0.573 0.148
F 0.376 0.717 0.149
F 0.045 0.072 0.648
F 0.091 0.859 0.148
F 0.902 0.358 0.649
F 0.759 0.216 0.648
F 0.068 0.965 0.397
F 0.900 0.799 0.397
F 0.903 0.297 0.897
F 0.736 0.131 0.897
F 0.570 0.464 0.897
F 0.235 0.631 0.396
F 0.901 0.241 0.151
F 0.044 0.383 0.150
F 0.710 0.741 0.645
F 0.759 0.525 0.149
F 0.570 0.022 0.645
F 0.429 0.881 0.646
F 0.735 0.632 0.397
F 0.573 0.465 0.396
F 0.569 0.964 0.896
F 0.404 0.800 0.895
F 0.240 0.128 0.896
F 0.901 0.302 0.396
Cs has 12 F at 2.98–3.20 Å; Mg has 6 F at 2.00–2.04 Å; Zn has 6 F at 2.05–2.07 Å; Ni has 6 F at 2.00–2.07 Å.
Volume 15.50 Å³/atom. Energy +13.4 meV/atom.
By those neighbours, the Cs polyhedra share corners and faces with one another and form a three-dimensional network; the Mg polyhedra share corners and faces with one another and form isolated groups; no two Zn share an anion; the Ni polyhedra share corners with one another and form isolated groups. All the bonds between cations and anions together form a three-dimensional network.

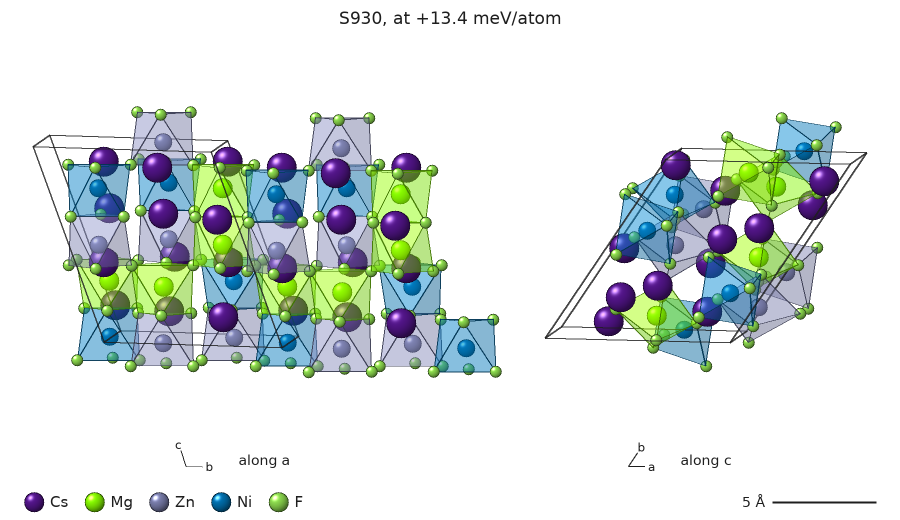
S930, at +13.4 meV/atom, seen along a (left) and along c (right), with its conventional cell outlined. Polyhedra are drawn round Mg, Zn and Ni, and the bonds of Cs are left out.

S1074, with 30 atoms in the cell that was calculated:
P1; a 5.215, b 6.190, c 16.380, α 79.1, β 90.0, γ 89.9
Cs 0.253 0.554 0.890
Cs 0.753 0.777 0.444
Cs 0.752 0.109 0.779
Cs 0.252 0.888 0.221
Cs 0.753 0.444 0.110
Cs 0.253 0.221 0.556
Mg 0.004 0.665 0.667
Mg 0.501 0.333 0.333
Zn 0.504 0.665 0.667
Zn 0.001 0.333 0.333
Ni 0.002 0.999 0.000
Ni 0.502 0.999 0.000
F 0.752 0.236 0.953
F 0.752 0.809 0.953
F 0.248 0.712 0.573
F 0.248 0.429 0.715
F 0.247 0.854 0.714
F 0.752 0.952 0.095
F 0.744 0.568 0.286
F 0.745 0.144 0.286
F 0.252 0.189 0.047
F 0.252 0.046 0.906
F 0.252 0.762 0.047
F 0.745 0.285 0.427
F 0.258 0.521 0.380
F 0.258 0.097 0.380
F 0.761 0.901 0.620
F 0.761 0.618 0.762
F 0.761 0.476 0.620
F 0.258 0.380 0.239
Cs has 12 F at 3.09–3.36 Å; Mg has 6 F at 1.98 Å; Zn has 6 F at 2.02 Å; Ni has 6 F at 2.00 Å.
Volume 17.31 Å³/atom. Energy +26.5 meV/atom.
By those neighbours, the Cs polyhedra share corners and faces with one another and form a three-dimensional network; no two Mg share an anion; no two Zn share an anion; the Ni polyhedra share faces with one another and form chains. All the bonds between cations and anions together form a three-dimensional network.

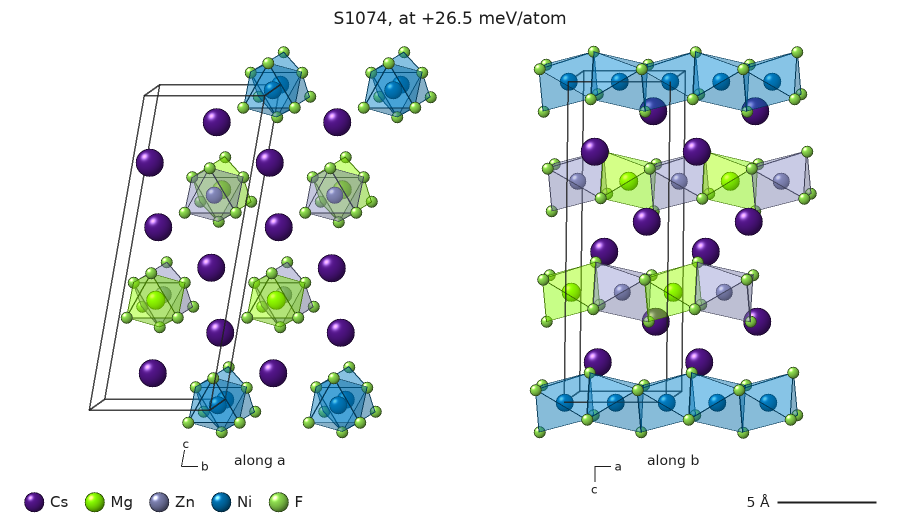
S1074, at +26.5 meV/atom, seen along a (left) and along b (right), with its conventional cell outlined. Polyhedra are drawn round Mg, Zn and Ni, and the bonds of Cs are left out.

The lowest state's formation energy from the elements is -2.975 eV per atom. It lies at -6.2 meV/atom against the lowest mixture of the competing phases that were tried. At 0 K in this potential, Cs3MgZnNiF9 is stable against decomposition into CsNiF3, MgF2, Cs7Mg6F19 and CsZnF3. In this potential, at 100 K Cs3MgZnNiF9 would not split into Cs4Zn3F10, Cs7Mg6F19, CsNiF3 and MgF2; at 200, 300, 450, 600, 750 and 900 K it would not split into Cs4Mg3F10, Cs4Ni3F10, Cs4Zn3F10 and MgF2.
